# Compression and biaxial strain: CoRe6Au, polymorph F1

CoRe6Au is treated as an alloy, with no charges.

## Compression and biaxial strain of CoRe6Au, polymorph F1

The elastic constants hold for small strains. These calculations go further, to see how the crystal stiffens under pressure, which of its bonds give way, and what it would cost to hold it to a substrate.

This polymorph has several orderings, and the values are for one of them: ordering 2, F1-1, 16 atoms in Pmmn, standing for 29% of the weight at 300 K. Ordering 1 (F1-5, 64 atoms), the main one with a share of 0.52, has no result. In the unstrained cell the calculation ran out of memory.

### Ordering 1 of polymorph F1, which stands for 52% of the weight at 300 K

There is no result for ordering 1 of polymorph F1. In the unstrained cell the calculation ran out of memory.

### Ordering 2 of polymorph F1, which stands for 29% of the weight at 300 K

The settings and the unstrained structure are those of the elastic constants: VASP with plane waves up to 600 eV and r²SCAN+rVV10, in a cell of 16 atoms with a 10×8×5 k-mesh. In this calculation the cell at rest has no gap, so every cell's levels are filled by linear tetrahedra, whether or not its distortion opens one. There is no spin–orbit coupling. The atoms were given moments at the start, and these vanished in the unstrained cell. Normal stresses first have the finite basis's offset taken off, which the strained cells put at 1.194 GPa, with tension positive, times the unstrained volume over the cell's own. The unstrained cell keeps a stress of -0.036 -0.023 -0.047 0.000 0.000 0.000 GPa, with tension positive and in the order xx, yy, zz, yz, xz, xy. All pressures, stresses and energies here are counted from the unstrained cell's. A relaxation starts from a guess in the open learned potential PET-OMat, as far as that stays near the start, and DFT takes it to forces under 10 meV/Å, or 20 after eight points. One that doesn't get there may end by repeating its best geometry. For each point the listings have VASP's last cycle, its energy in eV and its stress, and then the largest force. The stress is in kbar, in the order xx, yy, zz, xy, yz, zx, and is positive in compression, so a tenth of the mean of the first three is a pressure in GPa. The unstrained cell's last point was:

```
DAV:  14    -0.771941204314E+03    0.58295E-07   -0.39154E-08 34210   0.436E-03
   1 F= -.77194120E+03 E0= -.77194120E+03  d E =0.000000E+00  mag=     0.0003
  in kB     -11.58000   -11.71091   -11.47260     0.00000     0.00000     0.00000
```

### Under pressure

At each pressure the cell and the atoms relax to the least enthalpy, E + PV. The cell keeps its atoms and whatever symmetry it has, so a transition that needs a larger or less symmetric one would not show. Space groups are those found within 0.01 Å.

At a target of -1.50 GPa the points were:

```
point 1
DAV:  46    -0.771936784319E+03   -0.13359E-06   -0.37542E-06 49340   0.166E-02
   1 F= -.77193678E+03 E0= -.77193678E+03  d E =0.000000E+00  mag=    -0.0020
  in kB     -27.38146   -27.34722   -27.09227     0.00000     0.00000     0.00000
  largest force 4.4 meV/Å
point 2
DAV:  11    -0.771937272316E+03    0.96064E-07   -0.79196E-07 38510   0.142E-02
   1 F= -.77193727E+03 E0= -.77193727E+03  d E =0.000000E+00  mag=    -0.0010
  in kB     -26.18574   -26.31089   -26.05106     0.00000     0.00000     0.00000
  largest force 1.3 meV/Å
```

The last point's cell, positions and forces are:

```
  volume of cell :      227.95
      direct lattice vectors                 reciprocal lattice vectors
     4.374761455  0.000000000  0.000000000     0.228583892  0.000000000  0.000000000
     0.000000000  5.473551753  0.000000000     0.000000000  0.182696729  0.000000000
     0.000000000  0.000000000  9.519431613     0.000000000  0.000000000  0.105048289

 POSITION                                       TOTAL-FORCE (eV/Angst)
 -----------------------------------------------------------------------------------
      0.00000      0.00000      0.78692        -0.000000     -0.000000      0.000021
      2.18738      2.73678      8.73251         0.000000     -0.000000     -0.000021
      0.00000      0.00000      5.67698        -0.000000     -0.000000      0.000941
      2.18738      4.13597      6.46029         0.000000      0.000382      0.000745
      2.18738      1.33758      6.46029        -0.000000     -0.000382      0.000745
      0.00000      1.39919      3.05914         0.000000      0.000382     -0.000745
      0.00000      4.07436      3.05914        -0.000000     -0.000382     -0.000745
      2.18738      2.73678      3.84245         0.000000     -0.000000     -0.000941
      0.00000      2.73678      0.78218        -0.000000     -0.000000     -0.000499
      2.18738      1.40082      1.52528        -0.000000      0.000724     -0.001038
      2.18738      4.07274      1.52528        -0.000000     -0.000724     -0.001038
      0.00000      4.13759      7.99415        -0.000000      0.000724      0.001038
      0.00000      1.33596      7.99415         0.000000     -0.000724      0.001038
      2.18738      0.00000      8.73725         0.000000     -0.000000      0.000499
      0.00000      2.73678      5.53215        -0.000000     -0.000000      0.000379
      2.18738      0.00000      3.98728         0.000000     -0.000000     -0.000379
 -----------------------------------------------------------------------------------
    total drift:                                0.000000      0.000000      0.000000
```

At a target of 1.50 GPa the points were:

```
point 1
DAV:  40    -0.771936592470E+03    0.12755E-06   -0.33266E-06 43740   0.355E-02
   1 F= -.77193659E+03 E0= -.77193659E+03  d E =0.000000E+00  mag=    -0.0014
  in kB       3.42582     3.20777     3.38747     0.00000     0.00000     0.00000
  largest force 3.8 meV/Å
```

The last point's cell, positions and forces are:

```
  volume of cell :      226.01
      direct lattice vectors                 reciprocal lattice vectors
     4.364523400  0.000000000  0.000000000     0.229120091  0.000000000  0.000000000
     0.000000000  5.457396100  0.000000000     0.000000000  0.183237570  0.000000000
     0.000000000  0.000000000  9.488610800     0.000000000  0.000000000  0.105389505

 POSITION                                       TOTAL-FORCE (eV/Angst)
 -----------------------------------------------------------------------------------
      0.00000      0.00000      0.78465         0.000000      0.000000     -0.000119
      2.18226      2.72870      8.70396        -0.000000      0.000000      0.000119
      0.00000      0.00000      5.65374         0.000000      0.000000     -0.003137
      2.18226      4.12156      6.43679        -0.000000     -0.003169     -0.000546
      2.18226      1.33584      6.43679        -0.000000      0.003169     -0.000546
      0.00000      1.39286      3.05182        -0.000000     -0.003169      0.000546
      0.00000      4.06453      3.05182         0.000000      0.003169      0.000546
      2.18226      2.72870      3.83487        -0.000000      0.000000      0.003137
      0.00000      2.72870      0.77831         0.000000      0.000000      0.000522
      2.18226      1.39478      1.51989         0.000000     -0.002981     -0.002335
      2.18226      4.06261      1.51989        -0.000000      0.002981     -0.002335
      0.00000      4.12348      7.96872         0.000000     -0.002981      0.002335
      0.00000      1.33391      7.96872        -0.000000      0.002981      0.002335
      2.18226      0.00000      8.71030        -0.000000      0.000000     -0.000522
      0.00000      2.72870      5.51493        -0.000000      0.000000      0.000650
      2.18226      0.00000      3.97368         0.000000      0.000000     -0.000650
 -----------------------------------------------------------------------------------
    total drift:                                0.000000      0.000000      0.000000
```

At a target of 3.00 GPa the points were:

```
point 1
DAV:  37    -0.771922773266E+03   -0.47460E-06   -0.46422E-06 46040   0.149E-02
   1 F= -.77192277E+03 E0= -.77192277E+03  d E =0.000000E+00  mag=    -0.0020
  in kB      18.85168    18.61367    18.63233     0.00000     0.00000     0.00000
  largest force 4.4 meV/Å
```

The last point's cell, positions and forces are:

```
  volume of cell :      225.06
      direct lattice vectors                 reciprocal lattice vectors
     4.359389600  0.000000000  0.000000000     0.229389913  0.000000000  0.000000000
     0.000000000  5.449375000  0.000000000     0.000000000  0.183507283  0.000000000
     0.000000000  0.000000000  9.473698900     0.000000000  0.000000000  0.105555392

 POSITION                                       TOTAL-FORCE (eV/Angst)
 -----------------------------------------------------------------------------------
      0.00000      0.00000      0.78353         0.000000      0.000000      0.000071
      2.17969      2.72469      8.69016        -0.000000      0.000000     -0.000071
      0.00000      0.00000      5.64259         0.000000      0.000000     -0.004286
      2.17969      4.11446      6.42551        -0.000000     -0.004072     -0.001570
      2.17969      1.33491      6.42551        -0.000000      0.004072     -0.001570
      0.00000      1.38978      3.04819         0.000000     -0.004072      0.001570
      0.00000      4.05960      3.04819         0.000000      0.004072      0.001570
      2.17969      2.72469      3.83111        -0.000000      0.000000      0.004286
      0.00000      2.72469      0.77637        -0.000000      0.000000      0.003976
      2.17969      1.39185      1.51731        -0.000000     -0.003645     -0.001667
      2.17969      4.05753      1.51731         0.000000      0.003645     -0.001667
      0.00000      4.11653      7.95639        -0.000000     -0.003645      0.001667
      0.00000      1.33284      7.95639        -0.000000      0.003645      0.001667
      2.17969      0.00000      8.69733         0.000000      0.000000     -0.003976
      0.00000      2.72469      5.50649        -0.000000      0.000000      0.001915
      2.17969      0.00000      3.96720         0.000000      0.000000     -0.001915
 -----------------------------------------------------------------------------------
    total drift:                                0.000000     -0.000000      0.000000
```

At a target of 5.00 GPa the points were:

```
point 1
DAV:  37    -0.771891297223E+03   -0.78873E-06   -0.70602E-06 48280   0.288E-02
   1 F= -.77189130E+03 E0= -.77189130E+03  d E =0.000000E+00  mag=    -0.0018
  in kB      38.90126    38.76615    38.43750     0.00000     0.00000     0.00000
  largest force 8.1 meV/Å
point 2
DAV:  10    -0.771891976385E+03    0.39811E-06   -0.57257E-07 39280   0.128E-02
   1 F= -.77189198E+03 E0= -.77189198E+03  d E =0.000000E+00  mag=    -0.0009
  in kB      38.08948    37.94834    37.98009     0.00000     0.00000     0.00000
  largest force 3.1 meV/Å
```

The last point's cell, positions and forces are:

```
  volume of cell :      223.85
      direct lattice vectors                 reciprocal lattice vectors
     4.353089947  0.000000000  0.000000000     0.229721879  0.000000000  0.000000000
     0.000000000  5.439350395  0.000000000     0.000000000  0.183845483  0.000000000
     0.000000000  0.000000000  9.453779627     0.000000000  0.000000000  0.105777799

 POSITION                                       TOTAL-FORCE (eV/Angst)
 -----------------------------------------------------------------------------------
      0.00000      0.00000      0.78204        -0.000000      0.000000     -0.000988
      2.17654      2.71968      8.67174         0.000000     -0.000000      0.000988
      0.00000      0.00000      5.62760         0.000000      0.000000     -0.000740
      2.17654      4.10540      6.41027        -0.000000     -0.000524      0.000538
      2.17654      1.33395      6.41027         0.000000      0.000524      0.000538
      0.00000      1.38572      3.04351        -0.000000     -0.000524     -0.000538
      0.00000      4.05363      3.04351         0.000000      0.000524     -0.000538
      2.17654      2.71968      3.82618        -0.000000     -0.000000      0.000740
      0.00000      2.71968      0.77438         0.000000     -0.000000     -0.003072
      2.17654      1.38798      1.51375         0.000000     -0.000529     -0.000671
      2.17654      4.05137      1.51375         0.000000      0.000529     -0.000671
      0.00000      4.10766      7.94003        -0.000000     -0.000529      0.000671
      0.00000      1.33169      7.94003         0.000000      0.000529      0.000671
      2.17654      0.00000      8.67940        -0.000000      0.000000      0.003072
      0.00000      2.71968      5.49551        -0.000000     -0.000000      0.000595
      2.17654      0.00000      3.95827         0.000000      0.000000     -0.000595
 -----------------------------------------------------------------------------------
    total drift:                                0.000000      0.000000      0.000000
```

At a target of 10.00 GPa the points were:

```
point 1
DAV:  37    -0.771753853364E+03   -0.30053E-06   -0.19684E-06 40370   0.171E-02
   1 F= -.77175385E+03 E0= -.77175385E+03  d E =0.000000E+00  mag=    -0.0011
  in kB      88.88683    89.17596    88.12885     0.00000     0.00000     0.00000
  largest force 14.2 meV/Å
point 2
DAV:   7    -0.771755794959E+03    0.30876E-06   -0.30919E-06 47360   0.162E-02
   1 F= -.77175579E+03 E0= -.77175579E+03  d E =0.000000E+00  mag=    -0.0007
  in kB      88.53228    88.75741    87.28234     0.00000     0.00000     0.00000
  largest force 2.0 meV/Å
point 3
DAV:   9    -0.771757570311E+03    0.16028E-06   -0.65329E-06 59570   0.202E-02
   1 F= -.77175757E+03 E0= -.77175757E+03  d E =0.000000E+00  mag=    -0.0003
  in kB      86.78354    85.36229    90.48190     0.00000     0.00000     0.00000
  largest force 19.1 meV/Å
point 4
DAV:  10    -0.771756170782E+03   -0.11010E-06   -0.74280E-07 38830   0.136E-02
   1 F= -.77175617E+03 E0= -.77175617E+03  d E =0.000000E+00  mag=    -0.0001
  in kB      87.60121    87.18892    88.58925     0.00000     0.00000     0.00000
  largest force 3.1 meV/Å
point 5
DAV:  10    -0.771755501013E+03   -0.39057E-07   -0.23300E-07 34200   0.843E-03
   1 F= -.77175550E+03 E0= -.77175550E+03  d E =0.000000E+00  mag=    -0.0001
  in kB      87.80061    87.43935    88.60906     0.00000     0.00000     0.00000
  largest force 1.6 meV/Å
```

The last point's cell, positions and forces are:

```
  volume of cell :      220.94
      direct lattice vectors                 reciprocal lattice vectors
     4.337304798  0.000000000  0.000000000     0.230557926  0.000000000  0.000000000
     0.000000000  5.415389769  0.000000000     0.000000000  0.184658915  0.000000000
     0.000000000  0.000000000  9.406215187     0.000000000  0.000000000  0.106312686

 POSITION                                       TOTAL-FORCE (eV/Angst)
 -----------------------------------------------------------------------------------
      0.00000      0.00000      0.77865         0.000000      0.000000      0.001577
      2.16865      2.70769      8.62757         0.000000      0.000000     -0.001577
      0.00000      0.00000      5.59234        -0.000000      0.000000      0.001459
      2.16865      4.08438      6.37430         0.000000      0.000842      0.000888
      2.16865      1.33101      6.37430        -0.000000     -0.000842      0.000888
      0.00000      1.37669      3.03191        -0.000000      0.000842     -0.000888
      0.00000      4.03870      3.03191         0.000000     -0.000842     -0.000888
      2.16865      2.70769      3.81388         0.000000      0.000000     -0.001459
      0.00000      2.70769      0.76876        -0.000000      0.000000     -0.000409
      2.16865      1.37929      1.50538        -0.000000      0.000852     -0.000899
      2.16865      4.03609      1.50538        -0.000000     -0.000852     -0.000899
      0.00000      4.08699      7.90084        -0.000000      0.000852      0.000899
      0.00000      1.32840      7.90084        -0.000000     -0.000852      0.000899
      2.16865      0.00000      8.63745         0.000000      0.000000      0.000409
      0.00000      2.70769      5.46924        -0.000000      0.000000     -0.000864
      2.16865      0.00000      3.93697         0.000000      0.000000      0.000864
 -----------------------------------------------------------------------------------
    total drift:                                0.000000      0.000000     -0.000000
```

Together, the points are:

| pressure (GPa) | volume (Å³/atom) | energy (meV/atom) | a, b, c (Å) | space group | cell's moment (μB) | largest atom's moment (μB) | Au–Re (Å) | Co–Re (Å) | Re–Re (Å) |
| --- | --- | --- | --- | --- | --- | --- | --- | --- | --- |
| -1.465 | 14.247 | 0.25 | 4.3748, 5.4736, 9.5194 | Pmmn | 0.00 | 0.00 | 2.7773 | 2.6947 | 2.7082 |
| 0.000 | 14.186 | 0.00 | 4.3698, 5.4655, 9.5040 | Pmmn | 0.00 | 0.00 | 2.7726 | 2.6908 | 2.7048 |
| 1.498 | 14.126 | 0.29 | 4.3645, 5.4574, 9.4886 | Pmmn | 0.00 | 0.00 | 2.7678 | 2.6868 | 2.7013 |
| 3.039 | 14.066 | 1.15 | 4.3594, 5.4494, 9.4737 | Pmmn | 0.00 | 0.00 | 2.7632 | 2.6829 | 2.6979 |
| 4.976 | 13.990 | 3.08 | 4.3531, 5.4394, 9.4538 | Pmmn | 0.00 | 0.00 | 2.7572 | 2.6780 | 2.6935 |
| 9.986 | 13.808 | 11.61 | 4.3373, 5.4154, 9.4062 | Pmmn | 0.00 | 0.00 | 2.7431 | 2.6661 | 2.6829 |

By 9.99 GPa the crystal's lengths have changed by -0.90% on average, and its mean bond lengths by -1.06% for Au–Re, -0.92% for Co–Re and -0.81% for Re–Re. The columns of bonds follow the same pairs of atoms at every pressure, those that at rest are within 1.2 times an atom's nearest distance and under 1 Å longer than the sum of the covalent radii.

The Birch–Murnaghan equation of third order is P = (3K/2)(x⁷ − x⁵)[1 + (3/4)(K′ − 4)(x² − 1)], with x = (V₀/V)^(1/3). With V₀ held at 14.186 Å³/atom, a fit to 6 points gives K = 347.3 ± 1.5 GPa and K′ = 4.62 ± 0.37, where the error bars are the standard errors of the fit. It returns the pressures -1.457 0.000 1.510 3.020 4.991 9.984 GPa, and misses none by more than 0.019. The same equation fitted to the energies, with V₀ free, gives V₀ = 14.188 Å³/atom, K = 349.4 GPa and K′ = 4.14. A single crystal under pressure has the same stress everywhere, so K should equal Reuss's bound from the elastic tensor, which is 346.2 GPa.

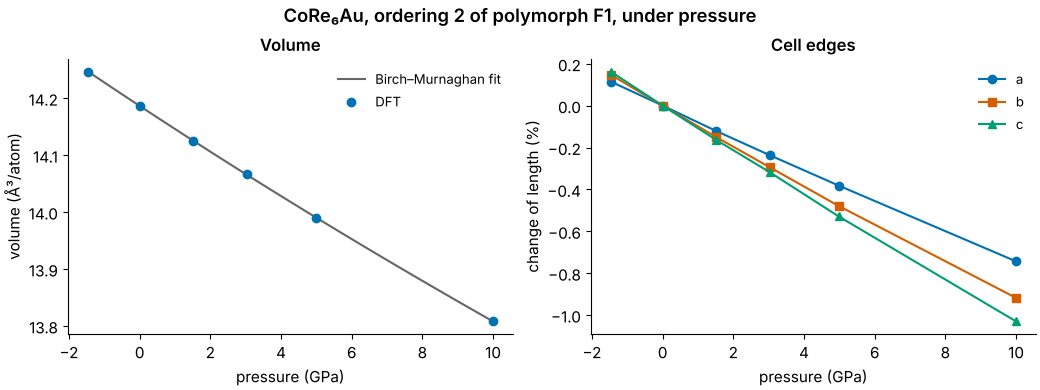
The volume of ordering 2 of polymorph F1 against pressure (left), and the change in its cell's edges (right). That is the conventional Pmmn cell of these runs, whose a, b and c at rest are 4.37, 5.47 and 9.50 Å. At 9.99 GPa the volume is 2.7% smaller than at rest.

### As a strained film

The (0 0 1) planes are the lattice's most widely spaced, with the normal (0.00, 0.00, 1.00), and are the one orientation tried for a film. That plane is stretched or squeezed equally in all directions, as a substrate would hold it, with a positive misfit for a stretch, while the atoms, the thickness and the tilt of the cell's third axis relax. The cell is bulk crystal, with no surface or interface.

At a misfit of -3.0% the points were:

```
point 1
DAV:  37    -0.770988073494E+03   -0.55895E-06   -0.40749E-06 39744   0.230E-02
   1 F= -.77098807E+03 E0= -.77098807E+03  d E =0.000000E+00  mag=    -0.0007
  in kB     230.22264   203.02800   -20.81708     0.00000     0.00000     0.00000
  largest force 230.9 meV/Å
point 2
DAV:  15    -0.770994756888E+03    0.39472E-07   -0.24570E-06 40725   0.238E-02
   1 F= -.77099476E+03 E0= -.77099476E+03  d E =0.000000E+00  mag=    -0.0001
  in kB     231.44274   204.84441    -9.98482     0.00000     0.00000     0.00000
  largest force 15.4 meV/Å
point 3
DAV:   9    -0.770994841420E+03    0.70077E-06   -0.40593E-06 49608   0.171E-02
   1 F= -.77099484E+03 E0= -.77099484E+03  d E =0.000000E+00  mag=    -0.0000
  in kB     230.27866   203.82365   -10.89017     0.00000     0.00000     0.00000
  largest force 7.5 meV/Å
point 4
DAV:  10    -0.770994927988E+03   -0.47727E-06   -0.34273E-07 35631   0.136E-02
   1 F= -.77099493E+03 E0= -.77099493E+03  d E =0.000000E+00  mag=    -0.0000
  in kB     229.49564   203.01309   -13.22547     0.00000     0.00000     0.00000
  largest force 2.2 meV/Å
point 5
DAV:   6    -0.770994837037E+03   -0.41112E-06   -0.51263E-06 48582   0.419E-02
   1 F= -.77099484E+03 E0= -.77099484E+03  d E =0.000000E+00  mag=    -0.0000
  in kB     229.36807   202.85740   -14.38418     0.00000     0.00000     0.00000
  largest force 0.9 meV/Å
point 6
DAV:  13    -0.770993658337E+03    0.46215E-06   -0.24801E-06 41994   0.206E-02
   1 F= -.77099366E+03 E0= -.77099366E+03  d E =0.000000E+00  mag=    -0.0000
  in kB     235.69166   208.49571    -3.92919     0.00000     0.00000     0.00000
  largest force 14.3 meV/Å
point 7
DAV:  13    -0.770994812480E+03   -0.26164E-06   -0.16771E-06 40167   0.188E-02
   1 F= -.77099481E+03 E0= -.77099481E+03  d E =0.000000E+00  mag=    -0.0000
  in kB     231.19438   204.56544   -10.53675     0.00000     0.00000     0.00000
  largest force 5.1 meV/Å
point 8
DAV:   6    -0.770994840021E+03   -0.50489E-06   -0.14898E-06 41265   0.128E-02
   1 F= -.77099484E+03 E0= -.77099484E+03  d E =0.000000E+00  mag=     0.0000
  in kB     231.28726   204.66320    -9.85332     0.00000     0.00000     0.00000
  largest force 1.9 meV/Å
point 9
DAV:  11    -0.770994578694E+03    0.32865E-06   -0.15285E-06 39366   0.210E-02
   1 F= -.77099458E+03 E0= -.77099458E+03  d E =0.000000E+00  mag=     0.0000
  in kB     227.33455   201.32548   -17.57829     0.00000     0.00000     0.00000
  largest force 11.7 meV/Å
point 10
DAV:   9    -0.770994837252E+03   -0.62218E-06   -0.78624E-06 61299   0.156E-02
   1 F= -.77099484E+03 E0= -.77099484E+03  d E =0.000000E+00  mag=    -0.0000
  in kB     230.43796   203.87088   -12.08161     0.00000     0.00000     0.00000
  largest force 2.8 meV/Å
```

The last point's cell, positions and forces are:

```
  volume of cell :      219.48
      direct lattice vectors                 reciprocal lattice vectors
     4.238666500  0.000000000  0.000000000     0.235923256  0.000000000  0.000000000
     0.000000000  5.301544500  0.000000000     0.000000000  0.188624277  0.000000000
     0.000000000  0.000000000  9.767011886     0.000000000  0.000000000  0.102385460

 POSITION                                       TOTAL-FORCE (eV/Angst)
 -----------------------------------------------------------------------------------
      0.00000      0.00000      0.76616         0.000000     -0.000000     -0.001303
      2.11933      2.65077      9.00085         0.000000      0.000000      0.001303
      0.00000      0.00000      5.87050         0.000000      0.000000      0.002680
      2.11933      3.97782      6.66485         0.000000     -0.001616      0.001952
      2.11933      1.32372      6.66485        -0.000000      0.001616      0.001952
      0.00000      1.32705      3.10216         0.000000     -0.001616     -0.001952
      0.00000      3.97450      3.10216        -0.000000      0.001616     -0.001952
      2.11933      2.65077      3.89651         0.000000      0.000000     -0.002680
      0.00000      2.65077      0.79892         0.000000      0.000000     -0.002286
      2.11933      1.33534      1.56281         0.000000     -0.002094     -0.001793
      2.11933      3.96621      1.56281        -0.000000      0.002094     -0.001793
      0.00000      3.98611      8.20420        -0.000000     -0.002094      0.001793
      0.00000      1.31544      8.20420        -0.000000      0.002094      0.001793
      2.11933      0.00000      8.96810         0.000000     -0.000000      0.002286
      0.00000      2.65077      5.60235         0.000000     -0.000000     -0.001569
      2.11933      0.00000      4.16467        -0.000000      0.000000      0.001569
 -----------------------------------------------------------------------------------
    total drift:                                0.000000     -0.000000      0.000000
```

At a misfit of -1.5% the points were:

```
point 1
DAV:  39    -0.771709810755E+03   -0.73807E-06   -0.54587E-06 45513   0.168E-02
   1 F= -.77170981E+03 E0= -.77170981E+03  d E =0.000000E+00  mag=    -0.0021
  in kB     105.40442    89.35465   -16.35145     0.00000     0.00000     0.00000
  largest force 110.4 meV/Å
point 2
DAV:  14    -0.771711613121E+03    0.58802E-06   -0.13807E-06 39195   0.126E-02
   1 F= -.77171161E+03 E0= -.77171161E+03  d E =0.000000E+00  mag=    -0.0008
  in kB     106.17087    90.13562   -10.93168     0.00000     0.00000     0.00000
  largest force 9.2 meV/Å
point 3
DAV:  10    -0.771711616506E+03    0.79969E-06   -0.90084E-07 35973   0.218E-02
   1 F= -.77171162E+03 E0= -.77171162E+03  d E =0.000000E+00  mag=    -0.0003
  in kB     105.98494    89.93678   -11.03874     0.00000     0.00000     0.00000
  largest force 3.3 meV/Å
point 4
DAV:  11    -0.771711580771E+03   -0.26448E-07   -0.34671E-07 35559   0.129E-02
   1 F= -.77171158E+03 E0= -.77171158E+03  d E =0.000000E+00  mag=    -0.0002
  in kB     105.23463    89.17176   -12.92333     0.00000     0.00000     0.00000
  largest force 2.0 meV/Å
point 5
DAV:   6    -0.771711608219E+03    0.31578E-08   -0.71814E-07 35559   0.294E-02
   1 F= -.77171161E+03 E0= -.77171161E+03  d E =0.000000E+00  mag=    -0.0001
  in kB     105.45894    89.37369   -13.22010     0.00000     0.00000     0.00000
  largest force 2.2 meV/Å
point 6
DAV:   6    -0.771711611582E+03   -0.14951E-06   -0.89743E-07 35964   0.166E-02
   1 F= -.77171161E+03 E0= -.77171161E+03  d E =0.000000E+00  mag=    -0.0001
  in kB     105.87919    89.79087   -12.04402     0.00000     0.00000     0.00000
  largest force 2.8 meV/Å
```

The last point's cell, positions and forces are:

```
  volume of cell :      223.00
      direct lattice vectors                 reciprocal lattice vectors
     4.304212900  0.000000000  0.000000000     0.232330515  0.000000000  0.000000000
     0.000000000  5.383527200  0.000000000     0.000000000  0.185751825  0.000000000
     0.000000000  0.000000000  9.623737502     0.000000000  0.000000000  0.103909734

 POSITION                                       TOTAL-FORCE (eV/Angst)
 -----------------------------------------------------------------------------------
      0.00000      0.00000      0.77564         0.000000     -0.000000     -0.000538
      2.15211      2.69176      8.84810        -0.000000      0.000000      0.000538
      0.00000      0.00000      5.75742        -0.000000     -0.000000      0.002387
      2.15211      4.05309      6.54622         0.000000     -0.000186      0.000473
      2.15211      1.33044      6.54622         0.000000      0.000186      0.000473
      0.00000      1.36133      3.07752        -0.000000     -0.000186     -0.000473
      0.00000      4.02220      3.07752        -0.000000      0.000186     -0.000473
      2.15211      2.69176      3.86632         0.000000      0.000000     -0.002387
      0.00000      2.69176      0.79032        -0.000000     -0.000000      0.002756
      2.15211      1.36483      1.54246         0.000000      0.000505     -0.001773
      2.15211      4.01870      1.54246        -0.000000     -0.000505     -0.001773
      0.00000      4.05660      8.08127         0.000000      0.000505      0.001773
      0.00000      1.32693      8.08127        -0.000000     -0.000505      0.001773
      2.15211      0.00000      8.83342         0.000000      0.000000     -0.002756
      0.00000      2.69176      5.56084         0.000000     -0.000000     -0.002083
      2.15211      0.00000      4.06289         0.000000      0.000000      0.002083
 -----------------------------------------------------------------------------------
    total drift:                                0.000000     -0.000000      0.000000
```

At a misfit of +1.5% the points were:

```
point 1
DAV:   5    -0.771731618710E+03   -0.55385E-07   -0.12445E-06 35920   0.202E-02
   1 F= -.77173162E+03 E0= -.77173162E+03  d E =0.000000E+00  mag=     0.0089
  in kB    -117.44519   -98.81311    -8.06151     0.00000     0.00000     0.00000
  largest force 67.1 meV/Å
point 2
DAV:  14    -0.771732965397E+03   -0.31949E-07   -0.85573E-07 39890   0.121E-02
   1 F= -.77173297E+03 E0= -.77173297E+03  d E =0.000000E+00  mag=     0.0061
  in kB    -117.33960   -97.10471   -11.38013     0.00000     0.00000     0.00000
  largest force 7.9 meV/Å
```

The last point's cell, positions and forces are:

```
  volume of cell :      231.22
      direct lattice vectors                 reciprocal lattice vectors
     4.435305700  0.000000000  0.000000000     0.225463602  0.000000000  0.000000000
     0.000000000  5.547492400  0.000000000     0.000000000  0.180261626  0.000000000
     0.000000000  0.000000000  9.397147673     0.000000000  0.000000000  0.106415269

 POSITION                                       TOTAL-FORCE (eV/Angst)
 -----------------------------------------------------------------------------------
      0.00000      0.00000      0.79568         0.000000      0.000000      0.004832
      2.21765      2.77375      8.60147         0.000000     -0.000000     -0.004832
      0.00000      0.00000      5.58397        -0.000000      0.000000      0.005074
      2.21765      4.20506      6.36331        -0.000000      0.006028      0.005038
      2.21765      1.34243      6.36331        -0.000000     -0.006028      0.005038
      0.00000      1.43132      3.03384         0.000000      0.006028     -0.005038
      0.00000      4.11617      3.03384         0.000000     -0.006028     -0.005038
      2.21765      2.77375      3.81318         0.000000     -0.000000     -0.005074
      0.00000      2.77375      0.76791         0.000000     -0.000000      0.006521
      2.21765      1.43444      1.50248         0.000000      0.003017      0.000966
      2.21765      4.11305      1.50248        -0.000000     -0.003017      0.000966
      0.00000      4.20819      7.89467        -0.000000      0.003017     -0.000966
      0.00000      1.33931      7.89467        -0.000000     -0.003017     -0.000966
      2.21765      0.00000      8.62924        -0.000000      0.000000     -0.006521
      0.00000      2.77375      5.48848         0.000000      0.000000     -0.002794
      2.21765      0.00000      3.90867         0.000000     -0.000000      0.002794
 -----------------------------------------------------------------------------------
    total drift:                                0.000000     -0.000000      0.000000
```

At a misfit of +3.0% the points were:

```
point 1
DAV:   5    -0.771145298677E+03   -0.87181E-06   -0.22701E-06 37410   0.290E-02
   1 F= -.77114530E+03 E0= -.77114530E+03  d E =0.000000E+00  mag=     0.5588
  in kB    -202.40493  -162.79755    -3.17875     0.00000     0.00000     0.00000
  largest force 136.2 meV/Å
point 2
DAV:  17    -0.771150607296E+03   -0.49941E-06   -0.48109E-06 51570   0.157E-02
   1 F= -.77115061E+03 E0= -.77115061E+03  d E =0.000000E+00  mag=     0.5580
  in kB    -203.10060  -161.45162   -11.16063     0.00000     0.00000     0.00000
  largest force 17.4 meV/Å
point 3
DAV:  11    -0.771150642933E+03    0.14493E-06   -0.92630E-07 40650   0.147E-02
   1 F= -.77115064E+03 E0= -.77115064E+03  d E =0.000000E+00  mag=     0.5591
  in kB    -203.11216  -160.95512   -11.44580     0.00000     0.00000     0.00000
  largest force 8.5 meV/Å
```

The last point's cell, positions and forces are:

```
  volume of cell :      235.50
      direct lattice vectors                 reciprocal lattice vectors
     4.500852100  0.000000000  0.000000000     0.222180151  0.000000000  0.000000000
     0.000000000  5.629475100  0.000000000     0.000000000  0.177636455  0.000000000
     0.000000000  0.000000000  9.294449605     0.000000000  0.000000000  0.107591094

 POSITION                                       TOTAL-FORCE (eV/Angst)
 -----------------------------------------------------------------------------------
      0.00000      0.00000      0.80998        -0.000000      0.000000     -0.001046
      2.25043      2.81474      8.48447         0.000000     -0.000000      0.001046
      0.00000      0.00000      5.50402        -0.000000      0.000000      0.003850
      2.25043      4.28334      6.28217        -0.000000     -0.006103      0.005859
      2.25043      1.34614      6.28217        -0.000000      0.006103      0.005859
      0.00000      1.46860      3.01228         0.000000     -0.006103     -0.005859
      0.00000      4.16087      3.01228         0.000000      0.006103     -0.005859
      2.25043      2.81474      3.79043        -0.000000     -0.000000     -0.003850
      0.00000      2.81474      0.75223        -0.000000     -0.000000      0.000911
      2.25043      1.47324      1.48033         0.000000     -0.001305      0.002198
      2.25043      4.15624      1.48033         0.000000      0.001305      0.002198
      0.00000      4.28797      7.81412         0.000000     -0.001305     -0.002198
      0.00000      1.34150      7.81412        -0.000000      0.001305     -0.002198
      2.25043      0.00000      8.54222         0.000000      0.000000     -0.000911
      0.00000      2.81474      5.45525        -0.000000     -0.000000     -0.001451
      2.25043      0.00000      3.83920         0.000000     -0.000000      0.001451
 -----------------------------------------------------------------------------------
    total drift:                                0.000000      0.000000      0.000000
```

The stress that the unstrained cell keeps does work on any strain, which would favour one sign. So the strain energy is the energy less V₀ σ₀:ε, where ε is the whole strain of the relaxed cell. Together, the points are:

| misfit (%) | energy (meV/atom) | strain energy (meV/atom) | from the elastic tensor (meV/atom) | mean tension in the plane (GPa) | strain along the normal (%) | space group | cell's moment (μB) | largest atom's moment (μB) |
| --- | --- | --- | --- | --- | --- | --- | --- | --- |
| -3.0 | 59.15 | 59.11 | 54.82 | -22.921 | 2.77 | Pmmn | 0.00 | 0.00 |
| -1.5 | 14.35 | 14.32 | 13.71 | -10.969 | 1.26 | Pmmn | 0.00 | 0.00 |
| 0.0 | 0.00 | 0.00 | 0.00 | 0.000 | 0.00 | Pmmn | 0.00 | 0.00 |
| 1.5 | 13.01 | 13.05 | 13.71 | 9.580 | -1.12 | Pmmn | 0.01 | 0.01 |
| 3.0 | 49.41 | 49.48 | 54.82 | 17.082 | -2.20 | Pmmn | 0.56 | 0.63 |

The elastic tensor gives this plane a biaxial modulus M of 687.9 GPa, an energy of M e² per volume, and a strain along the normal of -0.79 e. The strain energies depart from that as the response stops being linear.

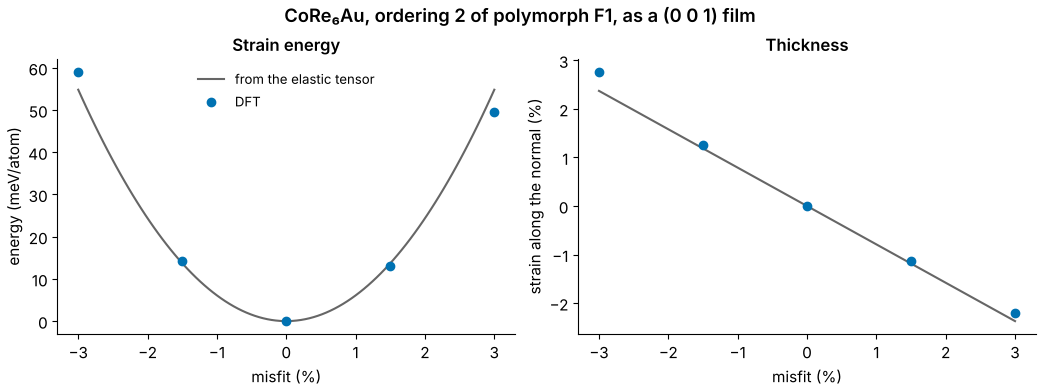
The strain energy of ordering 2 of polymorph F1 when its (0 0 1) plane is stretched or squeezed equally in all directions (left), and its strain along the normal (right). The grey lines are what the elastic tensor predicts.

The unstrained cell has no moments, but in 1 of these cells an atom has over 0.2 μB, and the most is 0.63.

### How far to trust it

The error bars are those of the fits, and leave out the functional's error and the effect of temperature. These runs follow this polymorph alone, in its own cell and symmetry, so they would miss most transitions.
